# Local structure and the atoms' vibrations: YbVPSe2NO13, polymorph F3

The nominal charges in YbVPSe2NO13 are Yb +3, V +5, P +5, Se +4, N +5 and O -2.

The phonons here are calculated in the learned interatomic potential that was used for the structure search.

Total scattering and X-ray absorption fine structure see distances between atoms, blurred by vibration. Neighbours tend to move together, so the blur is less than their separate motions would give. For two atoms joined by the unit vector d, the mean square relative displacement is σ² = d·U₁·d + d·U₂·d − 2⟨(d·u₁)(d·u₂)⟩, where U is an atom's own mean square displacement and the last term is summed over all the phonons with their phases.

Polymorph F3's values are those of ordering F3-1 (P1, 38 atoms) alone. It stands for 100% of the weight at 300 K, which is its own and that of any other orderings that weren't calculated and are assigned to it. It is periodic, so disorder among the sites isn't included.

## Polymorph F3

The phonons are the learned potential's, from a supercell of 2774 atoms and a mesh of 12×6×6 wave vectors. Distances are those of its static structure, with no thermal expansion.

### Near contacts

Each row is a set of contacts that symmetry makes equal, in the first shell of its two elements. Two elements are listed if their shortest distance is within 1.25 times the larger of their nearest-neighbour distances. A shell ends at the widest gap in their distances that begins within 1.35 times the shortest. σ² is in Å². The last column is the share of the two atoms' separate motion at 300 K that their moving together removes.

| Pair | Length (Å) | In the primitive cell | σ² at 20 K | σ² at 100 K | σ² at 200 K | σ² at 300 K | σ² at 450 K | σ² at 600 K | Correlation |
| --- | --- | --- | --- | --- | --- | --- | --- | --- | --- |
| N–O | 1.227 | 1 | 0.0016 | 0.0016 | 0.0016 | 0.0016 | 0.0017 | 0.0018 | 92% |
| N–O | 1.232 | 1 | 0.0016 | 0.0016 | 0.0016 | 0.0016 | 0.0017 | 0.0018 | 92% |
| N–O | 1.234 | 1 | 0.0016 | 0.0016 | 0.0016 | 0.0017 | 0.0017 | 0.0018 | 91% |
| N–O | 1.251 | 1 | 0.0017 | 0.0017 | 0.0017 | 0.0017 | 0.0018 | 0.0019 | 93% |
| N–O | 1.274 | 1 | 0.0018 | 0.0018 | 0.0018 | 0.0019 | 0.0019 | 0.0021 | 94% |
| N–O | 1.281 | 1 | 0.0018 | 0.0018 | 0.0019 | 0.0019 | 0.0020 | 0.0022 | 92% |
| P–O | 1.495 | 1 | 0.0014 | 0.0014 | 0.0014 | 0.0014 | 0.0015 | 0.0016 | 92% |
| P–O | 1.512 | 1 | 0.0014 | 0.0014 | 0.0015 | 0.0015 | 0.0016 | 0.0017 | 88% |
| P–O | 1.513 | 1 | 0.0015 | 0.0015 | 0.0015 | 0.0015 | 0.0016 | 0.0017 | 92% |
| P–O | 1.517 | 1 | 0.0015 | 0.0015 | 0.0015 | 0.0016 | 0.0017 | 0.0019 | 89% |
| P–O | 1.541 | 1 | 0.0017 | 0.0017 | 0.0017 | 0.0018 | 0.0020 | 0.0022 | 87% |
| P–O | 1.543 | 1 | 0.0016 | 0.0017 | 0.0017 | 0.0017 | 0.0019 | 0.0021 | 89% |
| P–O | 1.554 | 1 | 0.0017 | 0.0017 | 0.0017 | 0.0018 | 0.0020 | 0.0023 | 88% |
| P–O | 1.585 | 1 | 0.0018 | 0.0019 | 0.0019 | 0.0020 | 0.0022 | 0.0026 | 86% |
| V–O | 1.581 | 1 | 0.0014 | 0.0014 | 0.0014 | 0.0014 | 0.0015 | 0.0017 | 94% |
| V–O | 1.609 | 1 | 0.0015 | 0.0015 | 0.0015 | 0.0015 | 0.0016 | 0.0018 | 91% |
| V–O | 1.862 | 1 | 0.0023 | 0.0024 | 0.0027 | 0.0031 | 0.0039 | 0.0049 | 78% |
| V–O | 1.871 | 1 | 0.0024 | 0.0025 | 0.0028 | 0.0033 | 0.0042 | 0.0052 | 80% |
| V–O | 1.871 | 1 | 0.0024 | 0.0025 | 0.0027 | 0.0032 | 0.0041 | 0.0051 | 82% |
| V–O | 1.879 | 1 | 0.0026 | 0.0027 | 0.0030 | 0.0036 | 0.0047 | 0.0059 | 75% |
| V–O | 1.889 | 1 | 0.0027 | 0.0028 | 0.0032 | 0.0038 | 0.0049 | 0.0062 | 76% |
| V–O | 1.894 | 1 | 0.0025 | 0.0026 | 0.0030 | 0.0036 | 0.0046 | 0.0058 | 79% |
| V–O | 1.948 | 1 | 0.0031 | 0.0032 | 0.0038 | 0.0046 | 0.0062 | 0.0078 | 76% |
| V–O | 1.993 | 1 | 0.0031 | 0.0032 | 0.0038 | 0.0047 | 0.0062 | 0.0079 | 73% |
| V–O | 2.072 | 1 | 0.0034 | 0.0036 | 0.0045 | 0.0056 | 0.0077 | 0.0098 | 71% |
| Se–O | 1.628 | 1 | 0.0014 | 0.0014 | 0.0014 | 0.0015 | 0.0016 | 0.0018 | 91% |
| Se–O | 1.641 | 1 | 0.0015 | 0.0015 | 0.0015 | 0.0016 | 0.0017 | 0.0020 | 92% |
| Se–O | 1.645 | 1 | 0.0014 | 0.0014 | 0.0014 | 0.0015 | 0.0017 | 0.0019 | 91% |
| Se–O | 1.664 | 1 | 0.0016 | 0.0016 | 0.0017 | 0.0018 | 0.0020 | 0.0024 | 92% |
| Se–O | 1.671 | 1 | 0.0016 | 0.0016 | 0.0016 | 0.0017 | 0.0019 | 0.0022 | 92% |
| Se–O | 1.674 | 1 | 0.0016 | 0.0016 | 0.0017 | 0.0017 | 0.0020 | 0.0023 | 89% |
| Se–O | 1.685 | 1 | 0.0017 | 0.0017 | 0.0017 | 0.0018 | 0.0021 | 0.0024 | 90% |
| Se–O | 1.689 | 1 | 0.0017 | 0.0018 | 0.0019 | 0.0020 | 0.0024 | 0.0028 | 89% |
| Se–O | 1.756 | 1 | 0.0021 | 0.0022 | 0.0023 | 0.0025 | 0.0031 | 0.0037 | 94% |
| Se–O | 1.756 | 1 | 0.0020 | 0.0021 | 0.0022 | 0.0024 | 0.0030 | 0.0036 | 87% |
| Se–O | 1.860 | 1 | 0.0027 | 0.0028 | 0.0031 | 0.0037 | 0.0049 | 0.0061 | 84% |
| Se–O | 1.938 | 1 | 0.0030 | 0.0033 | 0.0043 | 0.0054 | 0.0074 | 0.0095 | 74% |
| Yb–O | 2.125 | 1 | 0.0019 | 0.0020 | 0.0025 | 0.0030 | 0.0040 | 0.0051 | 76% |
| Yb–O | 2.128 | 1 | 0.0021 | 0.0022 | 0.0027 | 0.0034 | 0.0045 | 0.0057 | 82% |
| Yb–O | 2.141 | 1 | 0.0020 | 0.0022 | 0.0027 | 0.0034 | 0.0045 | 0.0057 | 73% |
| Yb–O | 2.175 | 1 | 0.0022 | 0.0024 | 0.0030 | 0.0037 | 0.0050 | 0.0064 | 80% |
| Yb–O | 2.241 | 1 | 0.0028 | 0.0031 | 0.0038 | 0.0049 | 0.0067 | 0.0086 | 73% |
| Yb–O | 2.249 | 1 | 0.0028 | 0.0031 | 0.0040 | 0.0053 | 0.0073 | 0.0094 | 74% |
| Yb–O | 2.327 | 1 | 0.0032 | 0.0037 | 0.0049 | 0.0064 | 0.0089 | 0.0116 | 61% |
| Yb–O | 2.415 | 1 | 0.0033 | 0.0043 | 0.0065 | 0.0089 | 0.0128 | 0.0167 | 48% |
| Yb–O | 2.456 | 1 | 0.0043 | 0.0051 | 0.0075 | 0.0103 | 0.0147 | 0.0193 | 49% |
| Yb–O | 2.459 | 1 | 0.0045 | 0.0052 | 0.0077 | 0.0106 | 0.0152 | 0.0199 | 58% |
| Yb–O | 2.487 | 1 | 0.0048 | 0.0058 | 0.0088 | 0.0123 | 0.0178 | 0.0233 | 54% |
| Yb–O | 2.510 | 1 | 0.0052 | 0.0063 | 0.0097 | 0.0136 | 0.0197 | 0.0260 | 48% |
| Yb–O | 2.510 | 1 | 0.0049 | 0.0060 | 0.0091 | 0.0127 | 0.0184 | 0.0242 | 44% |
| Yb–O | 2.520 | 1 | 0.0046 | 0.0061 | 0.0094 | 0.0132 | 0.0191 | 0.0251 | 36% |
| Yb–O | 2.543 | 1 | 0.0037 | 0.0049 | 0.0075 | 0.0105 | 0.0150 | 0.0197 | 39% |
| Yb–O | 2.596 | 1 | 0.0054 | 0.0074 | 0.0118 | 0.0168 | 0.0246 | 0.0324 | 25% |
| Yb–O | 2.693 | 1 | 0.0075 | 0.0121 | 0.0210 | 0.0305 | 0.0450 | 0.0597 | 18% |

Where a shell is narrow, a measurement sees its thermal σ² and the static variance of its lengths added together. By kind, and split at any gap of over 0.2 Å, these are:

| Pair | Contacts in the primitive cell | Mean length (Å) | Static variance (Å²) | Thermal σ² at 20 K (Å²) | At 300 K | Range of lengths (Å) | Range of σ² at 300 K |
| --- | --- | --- | --- | --- | --- | --- | --- |
| N–O | 6 | 1.250 | 0.0004 | 0.0017 | 0.0017 | 1.227 to 1.281 | 0.0016 to 0.0019 |
| P–O | 8 | 1.532 | 0.0007 | 0.0016 | 0.0017 | 1.495 to 1.585 | 0.0014 to 0.0020 |
| V–O from 1.58 Å | 2 | 1.595 | 0.0002 | 0.0014 | 0.0015 | 1.581 to 1.609 | 0.0014 to 0.0015 |
| V–O from 1.86 Å | 9 | 1.920 | 0.0045 | 0.0027 | 0.0040 | 1.862 to 2.072 | 0.0031 to 0.0056 |
| Se–O | 12 | 1.717 | 0.0083 | 0.0019 | 0.0023 | 1.628 to 1.938 | 0.0015 to 0.0054 |
| Yb–O | 17 | 2.387 | 0.0303 | 0.0038 | 0.0100 | 2.125 to 2.693 | 0.0030 to 0.0305 |

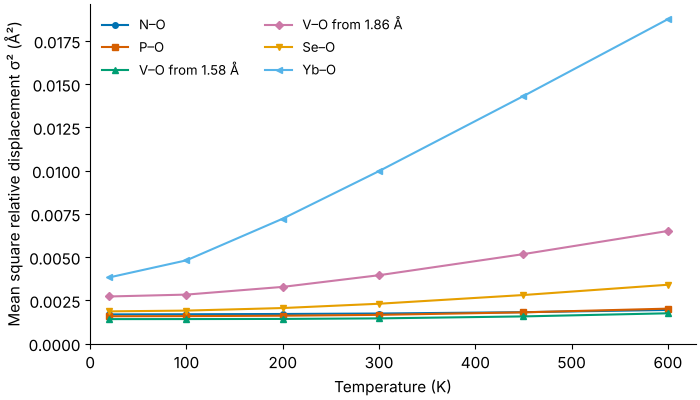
The mean σ² of each kind of near contact in F3. A stiff bond has a small value that rises slowly.

### Pair distribution

Every pair within 13.5 Å adds a Gaussian of variance σ² at its distance. With ρᵢⱼ(r) the pairs of two elements per Å and per atom, each counted from both of its atoms, ρ the atoms per Å³ and w an element's weight, G(r) = Σ wᵢ·wⱼ·ρᵢⱼ(r)/(⟨w⟩²·r) − 4πr·ρ. Here ρ = 1/13.652. For X-rays w is taken as the atomic number, and for neutrons it is the natural element's scattering length in pymatgen's table. That length is negative for V, whose pairs with the other elements give negative peaks. At 300 K, in 1/Å²:

| r (Å) | X-rays | neutrons |
| --- | --- | --- |
| 1.20 | −0.78 | 0.75 |
| 1.30 | −0.92 | 0.40 |
| 1.40 | −1.27 | −1.24 |
| 1.50 | −0.30 | 0.15 |
| 1.60 | 0.59 | 0.24 |
| 1.70 | 0.58 | 0.56 |
| 1.80 | −0.65 | −1.10 |
| 1.90 | −0.42 | −1.48 |
| 2.00 | −1.20 | −1.65 |
| 2.10 | −0.23 | −0.40 |
| 2.20 | −0.08 | −0.01 |
| 2.30 | −0.78 | −1.10 |
| 2.40 | −0.41 | −0.40 |
| 2.50 | 0.22 | 1.48 |
| 2.60 | −0.28 | 1.50 |
| 2.70 | −1.00 | 0.84 |
| 2.80 | −1.17 | 0.40 |
| 2.90 | −0.93 | 0.54 |
| 3.00 | −0.80 | 0.11 |
| 3.10 | 0.05 | −0.44 |
| 3.20 | −0.45 | −1.14 |
| 3.30 | −0.37 | −1.38 |
| 3.40 | 0.33 | −1.10 |
| 3.50 | −0.01 | −0.61 |
| 3.60 | −0.37 | −0.31 |
| 3.70 | 0.11 | −0.06 |
| 3.80 | 0.25 | 0.06 |
| 3.90 | −0.16 | 0.02 |
| 4.00 | 0.07 | 0.22 |
| 4.10 | 0.19 | 0.41 |
| 4.20 | 0.19 | 0.31 |
| 4.30 | 0.44 | 0.22 |
| 4.40 | 0.43 | 0.21 |
| 4.50 | −0.21 | 0.06 |
| 4.60 | −0.63 | −0.06 |
| 4.70 | −0.42 | −0.01 |
| 4.80 | 0.55 | 0.59 |
| 4.90 | 2.10 | 1.62 |
| 5.00 | 1.81 | 1.67 |
| 5.10 | −0.19 | 0.60 |
| 5.20 | −0.97 | −0.21 |
| 5.30 | −0.78 | −0.52 |
| 5.40 | −0.59 | −0.62 |
| 5.50 | −0.36 | −0.77 |
| 5.60 | −0.43 | −1.11 |
| 5.70 | −0.96 | −1.37 |
| 5.80 | −1.32 | −1.27 |
| 5.90 | −1.18 | −0.74 |
| 6.00 | −0.64 | −0.12 |
| 6.10 | 0.15 | 0.22 |
| 6.20 | 0.89 | 0.36 |
| 6.30 | 1.64 | 0.59 |
| 6.40 | 1.75 | 0.68 |
| 6.50 | 1.37 | 0.56 |
| 6.60 | 1.41 | 0.53 |
| 6.70 | 1.04 | 0.38 |
| 6.80 | −0.05 | −0.07 |
| 6.90 | −0.78 | −0.34 |
| 7.00 | −0.66 | −0.10 |
| 7.10 | −0.50 | 0.24 |
| 7.20 | −0.71 | 0.36 |
| 7.30 | −0.86 | 0.34 |
| 7.40 | −0.72 | 0.30 |
| 7.50 | −0.23 | 0.36 |
| 7.60 | 0.48 | 0.44 |
| 7.70 | 0.80 | 0.32 |
| 7.80 | 0.68 | 0.07 |
| 7.90 | 0.74 | −0.08 |
| 8.00 | 0.83 | −0.11 |

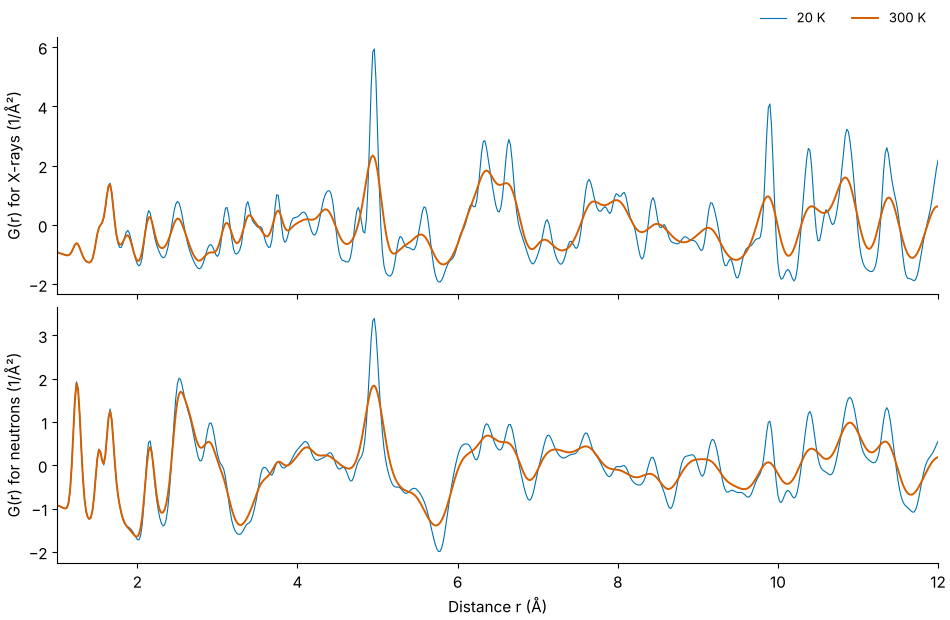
The reduced pair distribution function of F3 at 20 and 300 K, weighted for X-rays and for neutrons. The peaks' widths come from harmonic vibration alone, with no instrument's blur.

### Kinetic energies and isotopes

An atom's kinetic energy K is half of its share of every mode's energy, and its mean force constant is its mass times its mean square angular frequency. K exceeds the classical 3kT/2 by an amount that, when hot, goes as the force constant over the mass, so among one element's sites the stiffest draws the heavy isotopes most. Modes too soft to count elsewhere are given their classical energy here. For a nominal isotope one unit heavier than the element's mean mass m, whether or not it has one, ln β = (K/kT − 3/2)/(m + 1), to first order in the mass. For the first site below at 300 K that is (96.847/25.852 − 1.5)/(14.01 + 1) = 149.68×10⁻³. Between two phases at equilibrium the difference of their 1000 ln β is the vibrational part of the fractionation, per thousand. In the heaviest elements the nucleus's size matters more.

| Element | Atoms | Nearest neighbour (Å) | K at 20 K (meV) | K at 300 K | K at 600 K | Force constant (N/m) | 1000 ln β at 300 K | At 600 K |
| --- | --- | --- | --- | --- | --- | --- | --- | --- |
| N | 1 | 1.232 | 89.602 | 96.847 | 116.075 | 998 | 149.68 | 49.64 |
| N | 1 | 1.227 | 89.214 | 96.406 | 115.639 | 984 | 148.54 | 49.08 |
| O | 1 | 1.689 | 42.205 | 56.018 | 87.298 | 260 | 39.23 | 11.08 |
| O | 1 | 1.232 | 45.591 | 62.327 | 92.228 | 417 | 53.59 | 16.69 |
| O | 1 | 1.517 | 49.853 | 62.312 | 91.497 | 382 | 53.55 | 15.86 |
| O | 1 | 1.756 | 39.253 | 53.296 | 85.463 | 207 | 33.04 | 9.00 |
| O | 1 | 1.609 | 42.075 | 56.806 | 88.052 | 285 | 41.02 | 11.94 |
| O | 1 | 1.495 | 47.738 | 61.656 | 91.408 | 385 | 52.06 | 15.76 |
| O | 1 | 1.664 | 43.981 | 57.053 | 87.917 | 277 | 41.59 | 11.79 |
| O | 1 | 1.281 | 45.139 | 60.744 | 90.771 | 366 | 49.98 | 15.04 |
| O | 1 | 1.512 | 46.207 | 60.757 | 90.823 | 368 | 50.01 | 15.09 |
| O | 1 | 1.541 | 49.995 | 61.725 | 90.909 | 362 | 52.22 | 15.19 |
| O | 1 | 1.645 | 39.893 | 56.484 | 87.922 | 282 | 40.29 | 11.79 |
| O | 1 | 1.641 | 43.716 | 57.286 | 88.153 | 285 | 42.12 | 12.06 |
| O | 1 | 1.234 | 46.010 | 62.246 | 92.142 | 414 | 53.40 | 16.60 |
| O | 1 | 1.685 | 43.170 | 56.509 | 87.494 | 264 | 40.35 | 11.31 |
| O | 1 | 1.227 | 45.520 | 62.227 | 92.223 | 418 | 53.36 | 16.69 |
| O | 1 | 1.543 | 47.902 | 60.789 | 90.436 | 351 | 50.09 | 14.65 |
| O | 1 | 1.756 | 43.755 | 56.003 | 87.032 | 250 | 39.19 | 10.78 |
| O | 1 | 1.628 | 42.366 | 57.097 | 88.202 | 288 | 41.69 | 12.11 |
| O | 1 | 1.513 | 47.333 | 61.283 | 91.055 | 373 | 51.21 | 15.36 |
| O | 1 | 1.674 | 44.138 | 56.709 | 87.589 | 266 | 40.80 | 11.42 |
| O | 1 | 1.274 | 46.224 | 61.170 | 91.045 | 374 | 50.95 | 15.35 |
| O | 1 | 1.585 | 47.400 | 59.197 | 89.175 | 311 | 46.46 | 13.22 |
| O | 1 | 1.554 | 47.725 | 60.503 | 90.233 | 344 | 49.44 | 14.42 |
| O | 1 | 1.671 | 41.551 | 55.737 | 87.116 | 255 | 38.59 | 10.88 |
| O | 1 | 1.581 | 41.049 | 57.042 | 88.379 | 296 | 41.56 | 12.31 |
| O | 1 | 1.251 | 44.544 | 61.127 | 91.255 | 384 | 50.86 | 15.59 |
| P | 1 | 1.495 | 59.854 | 69.883 | 96.263 | 1001 | 37.63 | 11.32 |
| P | 1 | 1.512 | 60.575 | 70.232 | 96.420 | 1007 | 38.05 | 11.41 |
| V | 1 | 1.609 | 32.951 | 50.432 | 84.058 | 551 | 8.68 | 2.42 |
| V | 1 | 1.581 | 33.486 | 51.178 | 84.565 | 598 | 9.23 | 2.61 |
| Se | 1 | 1.645 | 24.766 | 46.848 | 82.045 | 588 | 3.90 | 1.09 |
| Se | 1 | 1.641 | 24.216 | 46.542 | 81.882 | 567 | 3.76 | 1.05 |
| Se | 1 | 1.664 | 23.834 | 46.289 | 81.687 | 538 | 3.63 | 1.00 |
| Se | 1 | 1.628 | 23.165 | 46.141 | 81.701 | 546 | 3.56 | 1.00 |
| Yb | 1 | 2.125 | 11.803 | 40.415 | 78.401 | 235 | 0.36 | 0.09 |
| Yb | 1 | 2.128 | 11.469 | 40.312 | 78.345 | 219 | 0.34 | 0.09 |

## Limits

As a test, six supercells were drawn from the harmonic phonons' own distribution of displacements, with zero-point motion. This is the rms force that the harmonic constants miss in them, as a share of the whole, at the first of 100, 300 and 600 K where it passes 40%. The test's supercell is smaller than the phonons', and has harmonic constants of its own. A large share need not shift an element's mean frequency much.

| T (K) | All atoms of F3 | N | O | P | V | Se | Yb |
| --- | --- | --- | --- | --- | --- | --- | --- |
| 600 | 36% | 27% | 39% | 29% | 35% | 35% | 42% |

The motion is harmonic, so the peaks are symmetric. These values have no error bar of their own. The potential has no spins, so magnetic order, its heat capacity and its coupling to the lattice are left out. For Yb in F3 42% of the rms force isn't harmonic at 600 K, so that element's motion is rough from there. No separate long-range electric term is added to the phonons, so the splitting of longitudinal from transverse optical modes is missing at Γ and rough near it.
